# The gap against temperature: ZrBClO3, polymorph S1 (part 1 of 2)

The nominal charges in ZrBClO3 are Zr +4, B +3, Cl -1 and O -2.

## The gap against temperature of ZrBClO3 in polymorph S1

Structure: S1 (Pnma), 24 atoms

Atoms move even at 0 K, and that moves the band edges. The shift is found here by freezing the motion. In a supercell every phonon is given its root mean square amplitude at a temperature, with a random sign, and DFT gives the levels of that one arrangement. Each pattern of signs is calculated forward and reversed, which cancels every term that is odd in the displacements, and several patterns show how much is left of the cross terms between modes. The same signs serve at every temperature. Freezing the atoms is sound between levels that lie far more than a phonon's energy apart, and is rough for closer ones.

The levels are from VASP with r²SCAN+rVV10 at a cutoff of 500 eV. The density is summed at the one wave vector (¼, ¼, ¼) of the supercell, which can split degenerate levels a little, and the wave vectors of the band edges are added with no weight. The weighted point alone sets the Fermi level, so the occupations that VASP prints at the others mean nothing, and the edges are found by counting bands. Only differences from the same supercell at rest are used. A single edge's shift is measured from the cell's mean electrostatic potential, and only the gap's is free of that reference.

### The supercells and their phonons

A displaced supercell samples only the phonons whose waves fit it, so it should be wide in every direction. Among the multiples of the cell of its size, the roundest was taken, and a smaller one to show how much the size matters.

| Supercell | Atoms | Rows, in the cell's vectors | Lengths (Å) | Volume (Å³) |
| --- | --- | --- | --- | --- |
| Main | 96 | 1 1 1; 1 −1 −1; −1 1 −1 | 12.37, 12.37, 12.37 | 1430 |
| Small | 48 | −1 −1 0; −1 1 0; −1 0 −1 | 9.68, 9.68, 9.99 | 715 |

The phonons come from PET-MAD, a potential learned from r²SCAN, which is the one meant here unless another is named, by displacements of 0.02 Å at DFT's lattice. Its atoms were first relaxed, and moved by at most 0.031 Å. The modes are then laid on DFT's own positions. All of that took 56 s of wall time on 16 virtual x86-64 CPUs (Intel(R) Xeon(R) Processor), loading included. The main supercell has 285 modes besides the translations, all real. Their frequencies in THz are:

```
1.23 1.24 1.94 1.94 2.38 2.39 2.69 2.70 2.72 2.72 2.81 2.82 2.83 3.10 3.11 3.13
3.14 3.26 3.26 3.27 3.29 3.32 3.33 3.38 3.42 3.43 3.44 3.47 3.47 3.48 3.54 3.54
3.55 3.60 3.61 3.64 3.73 3.76 3.78 3.78 3.79 3.84 3.97 3.98 3.99 3.99 4.00 4.02
4.23 4.63 4.63 4.65 4.66 4.72 4.73 4.73 4.74 4.76 4.80 4.84 4.85 4.87 4.97 4.98
5.11 5.13 5.15 5.16 5.16 5.45 5.46 5.49 5.50 5.51 5.54 5.56 5.56 5.56 5.58 5.58
5.66 5.97 5.98 5.98 5.99 6.00 6.01 6.32 6.35 6.42 6.47 6.53 6.57 6.66 6.67 6.80
6.81 6.82 6.85 6.88 6.88 6.89 6.94 7.00 7.01 7.03 7.04 7.09 7.10 7.10 7.14 7.54
7.55 7.55 7.57 7.59 7.70 7.71 7.72 7.81 7.88 7.89 7.91 7.91 7.92 7.98 8.07 8.13
8.15 8.15 8.15 8.16 8.18 8.18 8.30 8.31 8.45 8.45 8.46 8.47 8.65 8.70 8.71 8.83
8.85 8.87 9.03 9.16 9.35 9.35 9.37 9.38 9.50 9.51 9.54 9.66 9.67 10.96 10.98 11.01
11.02 11.07 11.12 11.16 11.21 11.31 11.32 11.54 11.55 11.56 11.60 12.04 12.05 12.56 12.70 12.71
13.16 13.37 13.40 13.74 13.78 13.79 13.80 13.84 13.86 14.15 14.20 14.51 14.53 16.67 16.78 16.79
16.89 17.83 17.84 17.86 17.86 17.88 17.88 17.89 17.90 18.18 18.20 18.20 18.21 19.11 19.12 19.13
19.20 19.25 19.27 19.30 19.30 19.32 19.33 19.35 19.39 19.41 19.48 19.49 19.61 21.76 21.78 21.94
21.95 21.95 22.00 22.07 22.08 22.08 22.09 22.11 22.43 22.44 22.92 22.93 23.34 31.16 31.32 31.34
31.35 31.37 31.37 31.38 31.39 31.41 31.43 31.44 31.54 31.74 31.91 31.91 32.10 33.87 33.94 33.95
34.01 34.97 35.03 35.04 35.13 35.47 35.50 35.50 35.53 35.53 35.56 35.57 35.60 40.25 40.55 40.64
40.75 41.06 41.08 41.38 41.52 41.57 41.59 41.70 42.77 42.85 43.57 43.60 44.05
```

A mode of angular frequency ω has the mean square amplitude σ² = (ħ/2ω) coth(ħω/2kT), in coordinates weighted by the square root of the mass. Summed over the modes, that gives each element's root mean square displacement along one axis, in pm:

| T (K) | B | O | Cl | Zr |
| --- | --- | --- | --- | --- |
| 0 | 5.2 | 5.9 | 5.7 | 3.2 |
| 75 | 5.5 | 6.3 | 6.4 | 3.8 |
| 150 | 6.2 | 7.3 | 7.9 | 4.7 |
| 300 | 7.5 | 9.4 | 10.7 | 6.3 |
| 600 | 10.0 | 12.9 | 14.9 | 8.8 |

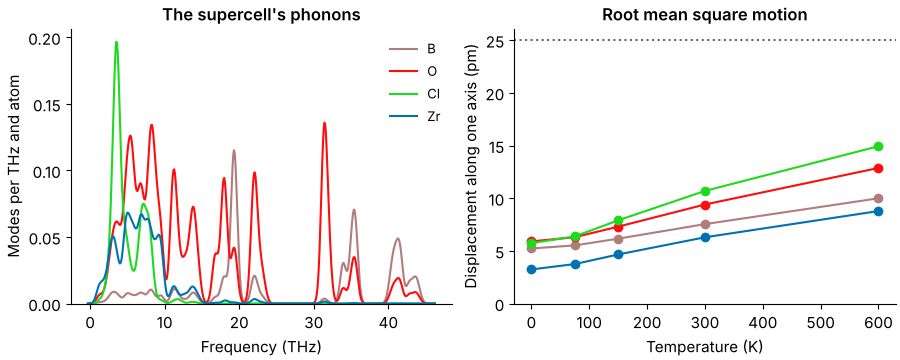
The phonons from which the supercell of 96 atoms is displaced, divided among the elements by their shares of each mode's kinetic energy (left), and each element's harmonic motion (right). Temperatures at which any element passes the dotted line aren't used.

Harmonic motion is taken as a guide only up to 25 pm, and the supercells are displaced as at 0, 300 and 600 K.

### The main supercell, of 96 atoms

At rest its 640 electrons fill 320 bands. VASP's settings, its cycles and its levels round the gap were:

```
ENCUT = 500
EDIFF = 2.88e-05
NBANDS = 407
ISMEAR = 0
SIGMA = 0.02
METAGGA = R2SCAN
LUSE_VDW = True
BPARAM = 11.95
CPARAM = 0.0093
ISYM = -1
```

```
       N       E                     dE             d eps       ncg     rms          rms(c)
DAV:   1    -0.115752858404E+04   -0.11575E+04   -0.29315E+01  3300   0.150E+01    0.592E+00
DAV:   2    -0.115669345313E+04    0.83513E+00   -0.17057E+00  3630   0.532E+00    0.306E+00
DAV:   3    -0.115664653089E+04    0.46922E-01   -0.59418E-01  3400   0.148E+00    0.142E+00
DAV:   4    -0.115665271733E+04   -0.61864E-02   -0.20481E-01  3610   0.168E+00    0.734E-01
DAV:   5    -0.115663820193E+04    0.14515E-01   -0.49387E-02  3720   0.799E-01    0.215E-01
DAV:   6    -0.115663900879E+04   -0.80686E-03   -0.49128E-03  3560   0.185E-01    0.106E-01
DAV:   7    -0.115663900421E+04    0.45815E-05   -0.83558E-04  3710   0.773E-02    0.324E-02
DAV:   8    -0.115663902502E+04   -0.20812E-04   -0.26976E-05  1920   0.244E-02    0.163E-02
DAV:   9    -0.115663903100E+04   -0.59718E-05   -0.49359E-05  1930   0.158E-02    0.756E-03
DAV:  10    -0.115663901913E+04    0.11869E-04   -0.12108E-05  1720   0.186E-02    0.376E-03
DAV:  11    -0.115663902837E+04   -0.92409E-05   -0.28994E-06  1660   0.466E-03    0.197E-03
DAV:  12    -0.115663902899E+04   -0.62745E-06   -0.11735E-06  1640   0.521E-03
   1 F= -.11566390E+04 E0= -.11566390E+04  d E =-.750338E-66
```

```
 k-point     2 :       0.0000    0.0000    0.0000
  band No.  band energies     occupation
    315       1.4441      2.00000
    316       1.4443      2.00000
    317       1.4775      2.00000
    318       1.5547      2.00000
    319       1.5551      2.00000
    320       1.7321      0.09949
    321       6.1031      0.00000
    322       6.1031      0.00000
    323       6.1065      0.00000
    324       6.2351      0.00000
    325       6.2538      0.00000
    326       6.2538      0.00000
 k-point     3 :       0.3333   -0.3333   -0.3333
  band No.  band energies     occupation
    315       1.4271      2.00000
    316       1.4272      2.00000
    317       1.4631      2.00000
    318       1.5413      2.00000
    319       1.5414      2.00000
    320       1.5895      2.00000
    321       6.0100      0.00000
    322       6.0770      0.00000
    323       6.1650      0.00000
    324       6.1650      0.00000
    325       6.1817      0.00000
    326       6.1818      0.00000
```
The first 12 conduction levels, from the gap outwards: 6.0100 6.0770 6.1650 6.1650 6.1817 6.1818 6.2787 6.2788 6.3379 6.3379 6.3380 6.3380

In the supercell's zone the valence edge lies at Γ, and the conduction edge at (0.333, −0.333, −0.333). The gap at rest is 6.0100 − 1.7321 = 4.2779 eV, the energy is −1156.6390 eV, and the root mean square force 0.020 eV/Å.

Vibrations mix levels that are closer than a phonon's energy, which here reaches 182 meV. So each edge is followed as the mean of a group of levels, cut off at the widest spacing that starts within 100 meV of the edge and ends beyond 35 meV. That is one level for the valence edge, at 1.7321 eV, and the mean of 2 levels within 0.067 eV for the conduction edge, at 6.0435 eV. Their separation at rest is 4.3114 eV, and its change is taken as the gap's shift.

#### Main supercell at 0 K

Pattern 1, forward: 12 cycles, energy −1152.4473 eV, root mean square force 1.158 eV/Å.

```
 k-point     2 :       0.0000    0.0000    0.0000
  band No.  band energies     occupation
    315       1.4968      2.00000
    316       1.5741      2.00000
    317       1.5810      2.00000
    318       1.6399      2.00000
    319       1.7743      2.00000
    320       1.8294      2.00000
    321       5.9917      0.00000
    322       6.0217      0.00000
    323       6.0814      0.00000
    324       6.0998      0.00000
    325       6.1715      0.00000
    326       6.2068      0.00000
 k-point     3 :       0.3333   -0.3333   -0.3333
  band No.  band energies     occupation
    315       1.4898      2.00000
    316       1.5346      2.00000
    317       1.5931      2.00000
    318       1.6112      2.00000
    319       1.6856      2.00000
    320       1.7365      2.00000
    321       5.9205      0.00000
    322       6.0039      0.00000
    323       6.0522      0.00000
    324       6.0965      0.00000
    325       6.1156      0.00000
    326       6.1885      0.00000
```
The first 12 conduction levels, from the gap outwards: 5.9205 6.0039 6.0522 6.0965 6.1156 6.1885 6.2069 6.2515 6.2924 6.3319 6.3595 6.4793

Pattern 1, reversed: 12 cycles, energy −1152.5467 eV, root mean square force 1.101 eV/Å.

```
 k-point     2 :       0.0000    0.0000    0.0000
  band No.  band energies     occupation
    315       1.5516      2.00000
    316       1.5888      2.00000
    317       1.6112      2.00000
    318       1.6437      2.00000
    319       1.7143      2.00000
    320       1.8242      0.00207
    321       5.9270      0.00000
    322       6.0217      0.00000
    323       6.0962      0.00000
    324       6.1814      0.00000
    325       6.2206      0.00000
    326       6.2593      0.00000
 k-point     3 :       0.3333   -0.3333   -0.3333
  band No.  band energies     occupation
    315       1.5193      2.00000
    316       1.5674      2.00000
    317       1.5814      2.00000
    318       1.6011      2.00000
    319       1.6765      2.00000
    320       1.7207      1.99998
    321       5.8929      0.00000
    322       5.9985      0.00000
    323       6.0920      0.00000
    324       6.1541      0.00000
    325       6.1927      0.00000
    326       6.2095      0.00000
```
The first 12 conduction levels, from the gap outwards: 5.8929 5.9985 6.0920 6.1541 6.1927 6.2095 6.2645 6.3029 6.3316 6.3857 6.4581 6.4743

Pattern 2, forward: 12 cycles, energy −1152.5621 eV, root mean square force 1.104 eV/Å.

```
 k-point     2 :       0.0000    0.0000    0.0000
  band No.  band energies     occupation
    315       1.5375      2.00000
    316       1.5510      2.00000
    317       1.6000      2.00000
    318       1.6429      2.00000
    319       1.6735      2.00000
    320       1.8319      0.00004
    321       6.0435      0.00000
    322       6.0551      0.00000
    323       6.1383      0.00000
    324       6.1758      0.00000
    325       6.2529      0.00000
    326       6.2767      0.00000
 k-point     3 :       0.3333   -0.3333   -0.3333
  band No.  band energies     occupation
    315       1.5162      2.00000
    316       1.5465      2.00000
    317       1.5919      2.00000
    318       1.6129      2.00000
    319       1.6460      2.00000
    320       1.7290      1.99851
    321       5.9872      0.00000
    322       6.0208      0.00000
    323       6.1120      0.00000
    324       6.1621      0.00000
    325       6.2107      0.00000
    326       6.2767      0.00000
```
The first 12 conduction levels, from the gap outwards: 5.9872 6.0208 6.1120 6.1621 6.2107 6.2767 6.3008 6.3484 6.3818 6.3982 6.4319 6.4819

Pattern 2, reversed: 12 cycles, energy −1152.4608 eV, root mean square force 1.183 eV/Å.

```
 k-point     2 :       0.0000    0.0000    0.0000
  band No.  band energies     occupation
    315       1.5032      2.00000
    316       1.5348      2.00000
    317       1.5581      2.00000
    318       1.6686      2.00000
    319       1.7125      2.00000
    320       1.8255      0.00404
    321       5.9803      0.00000
    322       6.0187      0.00000
    323       6.0782      0.00000
    324       6.1187      0.00000
    325       6.1624      0.00000
    326       6.2176      0.00000
 k-point     3 :       0.3333   -0.3333   -0.3333
  band No.  band energies     occupation
    315       1.4908      2.00000
    316       1.5194      2.00000
    317       1.5423      2.00000
    318       1.6310      2.00000
    319       1.6687      2.00000
    320       1.7347      1.99961
    321       5.9227      0.00000
    322       6.0102      0.00000
    323       6.0486      0.00000
    324       6.0943      0.00000
    325       6.1238      0.00000
    326       6.1641      0.00000
```
The first 12 conduction levels, from the gap outwards: 5.9227 6.0102 6.0486 6.0943 6.1238 6.1641 6.1913 6.2032 6.2627 6.3029 6.3286 6.3892

Pattern 3, forward: 12 cycles, energy −1152.4938 eV, root mean square force 1.117 eV/Å.

```
 k-point     2 :       0.0000    0.0000    0.0000
  band No.  band energies     occupation
    315       1.5560      2.00000
    316       1.5838      2.00000
    317       1.6096      2.00000
    318       1.6576      2.00000
    319       1.7007      1.99975
    320       1.7783      0.06919
    321       5.9690      0.00000
    322       5.9788      0.00000
    323       6.0771      0.00000
    324       6.1360      0.00000
    325       6.2051      0.00000
    326       6.2464      0.00000
 k-point     3 :       0.3333   -0.3333   -0.3333
  band No.  band energies     occupation
    315       1.5254      2.00000
    316       1.5349      2.00000
    317       1.6004      2.00000
    318       1.6342      2.00000
    319       1.6502      2.00000
    320       1.6887      1.99999
    321       5.9164      0.00000
    322       5.9553      0.00000
    323       6.0610      0.00000
    324       6.1134      0.00000
    325       6.1555      0.00000
    326       6.2252      0.00000
```
The first 12 conduction levels, from the gap outwards: 5.9164 5.9553 6.0610 6.1134 6.1555 6.2252 6.2698 6.2972 6.3052 6.3766 6.4058 6.4809

Pattern 3, reversed: 12 cycles, energy −1152.4797 eV, root mean square force 1.154 eV/Å.

```
 k-point     2 :       0.0000    0.0000    0.0000
  band No.  band energies     occupation
    315       1.5137      2.00000
    316       1.5556      2.00000
    317       1.6217      2.00000
    318       1.6652      2.00000
    319       1.6941      2.00000
    320       1.8487      0.66745
    321       5.9547      0.00000
    322       6.0355      0.00000
    323       6.0470      0.00000
    324       6.1423      0.00000
    325       6.1966      0.00000
    326       6.2319      0.00000
 k-point     3 :       0.3333   -0.3333   -0.3333
  band No.  band energies     occupation
    315       1.5064      2.00000
    316       1.5510      2.00000
    317       1.5867      2.00000
    318       1.6470      2.00000
    319       1.6870      2.00000
    320       1.7665      2.00000
    321       5.9127      0.00000
    322       6.0023      0.00000
    323       6.0348      0.00000
    324       6.1222      0.00000
    325       6.1730      0.00000
    326       6.2078      0.00000
```
The first 12 conduction levels, from the gap outwards: 5.9127 6.0023 6.0348 6.1222 6.1730 6.2078 6.2234 6.2728 6.3013 6.3270 6.3828 6.3966

| Pattern | Separation, forward (eV) | Reversed (eV) | Their mean (eV) | Less that at rest (meV) | Valence edge's shift (meV) | Conduction edge's shift (meV) |
| --- | --- | --- | --- | --- | --- | --- |
| 1 | 4.1328 | 4.1215 | 4.1272 | −184.2 | +94.7 | −89.6 |
| 2 | 4.1721 | 4.1410 | 4.1565 | −154.9 | +96.6 | −58.3 |
| 3 | 4.1576 | 4.1088 | 4.1332 | −178.2 | +81.4 | −96.8 |

The mean shift of the gap is −172.4 meV, with a standard error of 9.0 meV over the 3 patterns.

#### Main supercell at 300 K

Pattern 1, forward: 12 cycles, energy −1150.9807 eV, root mean square force 1.192 eV/Å.

```
 k-point     2 :       0.0000    0.0000    0.0000
  band No.  band energies     occupation
    315       1.5604      2.00000
    316       1.6116      2.00000
    317       1.6448      2.00000
    318       1.7106      2.00000
    319       1.8329      2.00000
    320       1.8952      1.99971
    321       5.9749      0.00000
    322       6.0110      0.00000
    323       6.0707      0.00000
    324       6.1075      0.00000
    325       6.1400      0.00000
    326       6.1968      0.00000
 k-point     3 :       0.3333   -0.3333   -0.3333
  band No.  band energies     occupation
    315       1.5446      2.00000
    316       1.5948      2.00000
    317       1.6404      2.00000
    318       1.6610      2.00000
    319       1.7635      2.00000
    320       1.8245      2.00000
    321       5.9133      0.00000
    322       6.0066      0.00000
    323       6.0319      0.00000
    324       6.0751      0.00000
    325       6.1058      0.00000
    326       6.1933      0.00000
```
The first 12 conduction levels, from the gap outwards: 5.9133 6.0066 6.0319 6.0751 6.1058 6.1933 6.2112 6.2610 6.3030 6.3422 6.3717 6.5018

Pattern 1, reversed: 12 cycles, energy −1151.1209 eV, root mean square force 1.120 eV/Å.

```
 k-point     2 :       0.0000    0.0000    0.0000
  band No.  band energies     occupation
    315       1.5929      2.00000
    316       1.6550      2.00000
    317       1.6575      2.00000
    318       1.6894      2.00000
    319       1.7741      2.00000
    320       1.8603      2.00000
    321       5.8988      0.00000
    322       5.9965      0.00000
    323       6.0108      0.00000
    324       6.1390      0.00000
    325       6.1862      0.00000
    326       6.2262      0.00000
 k-point     3 :       0.3333   -0.3333   -0.3333
  band No.  band energies     occupation
    315       1.5617      2.00000
    316       1.6112      2.00000
    317       1.6258      2.00000
    318       1.6533      2.00000
    319       1.7316      2.00000
    320       1.7787      2.00000
    321       5.8763      0.00000
    322       5.9466      0.00000
    323       6.0462      0.00000
    324       6.1198      0.00000
    325       6.1601      0.00000
    326       6.1698      0.00000
```
The first 12 conduction levels, from the gap outwards: 5.8763 5.9466 6.0462 6.1198 6.1601 6.1698 6.2690 6.2902 6.3179 6.3858 6.4768 6.4934

Pattern 2, forward: 12 cycles, energy −1151.1145 eV, root mean square force 1.118 eV/Å.

```
 k-point     2 :       0.0000    0.0000    0.0000
  band No.  band energies     occupation
    315       1.5868      2.00000
    316       1.6306      2.00000
    317       1.6565      2.00000
    318       1.6915      2.00000
    319       1.6990      2.00000
    320       1.8480      2.00000
    321       6.0236      0.00000
    322       6.0817      0.00000
    323       6.1013      0.00000
    324       6.1861      0.00000
    325       6.2629      0.00000
    326       6.2817      0.00000
 k-point     3 :       0.3333   -0.3333   -0.3333
  band No.  band energies     occupation
    315       1.5676      2.00000
    316       1.6020      2.00000
    317       1.6416      2.00000
    318       1.6647      2.00000
    319       1.6972      2.00000
    320       1.7625      2.00000
    321       5.9707      0.00000
    322       6.0423      0.00000
    323       6.1006      0.00000
    324       6.1546      0.00000
    325       6.2030      0.00000
    326       6.2929      0.00000
```
The first 12 conduction levels, from the gap outwards: 5.9707 6.0423 6.1006 6.1546 6.2030 6.2929 6.3229 6.3608 6.4071 6.4356 6.4625 6.4879

Pattern 2, reversed: 12 cycles, energy −1151.0002 eV, root mean square force 1.194 eV/Å.

```
 k-point     2 :       0.0000    0.0000    0.0000
  band No.  band energies     occupation
    315       1.5598      2.00000
    316       1.5843      2.00000
    317       1.6476      2.00000
    318       1.7081      2.00000
    319       1.7771      2.00000
    320       1.8600      2.00000
    321       5.9455      0.00000
    322       6.0083      0.00000
    323       6.0748      0.00000
    324       6.0942      0.00000
    325       6.1507      0.00000
    326       6.1860      0.00000
 k-point     3 :       0.3333   -0.3333   -0.3333
  band No.  band energies     occupation
    315       1.5501      2.00000
    316       1.5589      2.00000
    317       1.6040      2.00000
    318       1.6867      2.00000
    319       1.7194      2.00000
    320       1.8096      2.00000
    321       5.9170      0.00000
    322       5.9810      0.00000
    323       6.0417      0.00000
    324       6.0829      0.00000
    325       6.1189      0.00000
    326       6.1316      0.00000
```
The first 12 conduction levels, from the gap outwards: 5.9170 5.9810 6.0417 6.0829 6.1189 6.1316 6.1831 6.1970 6.2583 6.2887 6.3176 6.3727

Pattern 3, forward: 12 cycles, energy −1150.9600 eV, root mean square force 1.165 eV/Å.

```
 k-point     2 :       0.0000    0.0000    0.0000
  band No.  band energies     occupation
    315       1.6343      2.00000
    316       1.6561      2.00000
    317       1.7082      2.00000
    318       1.7284      2.00000
    319       1.7474      2.00000
    320       1.8348      2.00000
    321       5.8861      0.00000
    322       5.9201      0.00000
    323       6.0471      0.00000
    324       6.0889      0.00000
    325       6.1939      0.00000
    326       6.2505      0.00000
 k-point     3 :       0.3333   -0.3333   -0.3333
  band No.  band energies     occupation
    315       1.5703      2.00000
    316       1.5921      2.00000
    317       1.6779      2.00000
    318       1.7088      2.00000
    319       1.7462      2.00000
    320       1.7821      2.00000
    321       5.8497      0.00000
    322       5.8946      0.00000
    323       6.0323      0.00000
    324       6.0933      0.00000
    325       6.1413      0.00000
    326       6.2090      0.00000
```
The first 12 conduction levels, from the gap outwards: 5.8497 5.8946 6.0323 6.0933 6.1413 6.2090 6.2530 6.2940 6.3065 6.3953 6.4408 6.5168

Pattern 3, reversed: 12 cycles, energy −1151.0849 eV, root mean square force 1.179 eV/Å.

```
 k-point     2 :       0.0000    0.0000    0.0000
  band No.  band energies     occupation
    315       1.5786      2.00000
    316       1.5981      2.00000
    317       1.6993      2.00000
    318       1.7166      2.00000
    319       1.7586      2.00000
    320       1.9082      1.99989
    321       5.8955      0.00000
    322       6.0085      0.00000
    323       6.0275      0.00000
    324       6.1273      0.00000
    325       6.1432      0.00000
    326       6.1907      0.00000
 k-point     3 :       0.3333   -0.3333   -0.3333
  band No.  band energies     occupation
    315       1.5599      2.00000
    316       1.6012      2.00000
    317       1.6806      2.00000
    318       1.6911      2.00000
    319       1.7408      2.00000
    320       1.8673      2.00000
    321       5.8747      0.00000
    322       5.9686      0.00000
    323       6.0152      0.00000
    324       6.0872      0.00000
    325       6.1509      0.00000
    326       6.1841      0.00000
```
The first 12 conduction levels, from the gap outwards: 5.8747 5.9686 6.0152 6.0872 6.1509 6.1841 6.2171 6.2616 6.2968 6.3323 6.3795 6.4089

| Pattern | Separation, forward (eV) | Reversed (eV) | Their mean (eV) | Less that at rest (meV) | Valence edge's shift (meV) | Conduction edge's shift (meV) |
| --- | --- | --- | --- | --- | --- | --- |
| 1 | 4.0647 | 4.0511 | 4.0579 | −253.4 | +145.7 | −107.8 |
| 2 | 4.1585 | 4.0890 | 4.1237 | −187.7 | +121.9 | −65.7 |
| 3 | 4.0373 | 4.0134 | 4.0254 | −286.0 | +139.4 | −146.6 |

The mean shift of the gap is −242.4 meV, with a standard error of 28.9 meV over the 3 patterns.

#### Main supercell at 600 K

Pattern 1, forward: 12 cycles, energy −1147.9943 eV, root mean square force 1.328 eV/Å.

```
 k-point     2 :       0.0000    0.0000    0.0000
  band No.  band energies     occupation
    315       1.6871      2.00000
    316       1.6898      2.00000
    317       1.7339      2.00000
    318       1.8461      2.00000
    319       1.9272      2.00000
    320       2.0415      2.00000
    321       5.9303      0.00000
    322       5.9955      0.00000
    323       6.0421      0.00000
    324       6.0808      0.00000
    325       6.1200      0.00000
    326       6.1858      0.00000
 k-point     3 :       0.3333   -0.3333   -0.3333
  band No.  band energies     occupation
    315       1.6471      2.00000
    316       1.6781      2.00000
    317       1.7211      2.00000
    318       1.8002      2.00000
    319       1.8971      2.00000
    320       1.9857      2.00000
    321       5.8946      0.00000
    322       5.9825      0.00000
    323       5.9921      0.00000
    324       6.0473      0.00000
    325       6.1003      0.00000
    326       6.1872      0.00000
```
The first 12 conduction levels, from the gap outwards: 5.8946 5.9825 5.9921 6.0473 6.1003 6.1872 6.2120 6.2599 6.3035 6.3505 6.3760 6.5201

Pattern 1, reversed: 12 cycles, energy −1148.1772 eV, root mean square force 1.241 eV/Å.

```
 k-point     2 :       0.0000    0.0000    0.0000
  band No.  band energies     occupation
    315       1.6526      2.00000
    316       1.7194      2.00000
    317       1.7615      2.00000
    318       1.7814      2.00000
    319       1.8819      1.99733
    320       1.9295      0.71756
    321       5.8240      0.00000
    322       5.9084      0.00000
    323       5.9521      0.00000
    324       6.0421      0.00000
    325       6.1351      0.00000
    326       6.2208      0.00000
 k-point     3 :       0.3333   -0.3333   -0.3333
  band No.  band energies     occupation
    315       1.6376      2.00000
    316       1.6897      2.00000
    317       1.7074      2.00000
    318       1.7585      2.00000
    319       1.8222      2.00000
    320       1.8705      1.99986
    321       5.8202      0.00000
    322       5.8593      0.00000
    323       5.9857      0.00000
    324       6.0320      0.00000
    325       6.1099      0.00000
    326       6.1589      0.00000
```
The first 12 conduction levels, from the gap outwards: 5.8202 5.8593 5.9857 6.0320 6.1099 6.1589 6.2574 6.2927 6.3065 6.3830 6.4794 6.4896
